# Optical properties: VXe2Se3N, polymorph S1

The nominal charges in VXe2Se3N are V +5, Xe +2, Se -2 and N -3.

It is one ordered structure, in space group P1.



### Set-up

The cell has 56 atoms, and these vectors in Å, which fix the axes x, y and z and all fractional coordinates: a₁ = (6.9084, -0.0212, -0.0141); a₂ = (-2.1009, 11.1512, 0.0410); a₃ = (-2.5174, -3.9641, 23.5128). The ground state is that of r²SCAN+rVV10 in VASP, at 600 eV on a 4×2×1 mesh, with 416 valence electrons. A Hubbard U − J of 1.5 eV on the d shell of V is added, as calculated in VASP for this composition, chosen within the range tried to match HSE06's moment, and the structure is kept as it was relaxed, without a U and with the relaxation's own spins. That relaxation ended with no gap. The spins are in the lowest collinear order that was found for a cell of 56 atoms, with opposed sublattices.

```
       N       E                     dE             d eps       ncg     rms          rms(c)
DAV:   1     0.547818082022E+04    0.54782E+04   -0.17380E+05  7200   0.154E+03
DAV:   2     0.483841358077E+03   -0.49943E+04   -0.47200E+04 10755   0.841E+02
DAV:   3    -0.859144213222E+03   -0.13430E+04   -0.12822E+04 12105   0.499E+02
DAV:   4    -0.106224488108E+04   -0.20310E+03   -0.19744E+03 12495   0.205E+02
DAV:   5    -0.108474023818E+04   -0.22495E+02   -0.21820E+02 12570   0.845E+01
DAV:   6    -0.108848352859E+04   -0.37433E+01   -0.36146E+01 12750   0.253E+01    0.576E+01
DAV:   7    -0.916652555435E+03    0.17183E+03   -0.15953E+02 11700   0.778E+01    0.206E+01
DAV:   8    -0.920593777150E+03   -0.39412E+01   -0.34482E+01 11940   0.286E+01    0.189E+01
DAV:   9    -0.921838605925E+03   -0.12448E+01   -0.72504E+00 12480   0.140E+01    0.143E+01
DAV:  10    -0.922212585162E+03   -0.37398E+00   -0.64850E+00 12390   0.150E+01    0.775E+00
DAV:  11    -0.922225783097E+03   -0.13198E-01   -0.15934E+00 12330   0.653E+00    0.419E+00
DAV:  12    -0.922414969893E+03   -0.18919E+00   -0.37257E-01 12150   0.413E+00    0.228E+00
DAV:  13    -0.922465997146E+03   -0.51027E-01   -0.20687E-01 12150   0.297E+00    0.118E+00
DAV:  14    -0.922480317960E+03   -0.14321E-01   -0.49233E-02 12390   0.134E+00    0.737E-01
DAV:  15    -0.922483542430E+03   -0.32245E-02   -0.21039E-02 12570   0.930E-01    0.493E-01
DAV:  16    -0.922484087019E+03   -0.54459E-03   -0.13312E-02 12405   0.563E-01    0.321E-01
DAV:  17    -0.922483184801E+03    0.90222E-03   -0.31963E-03 12540   0.463E-01    0.207E-01
DAV:  18    -0.922481596045E+03    0.15888E-02   -0.32479E-03 12075   0.367E-01    0.127E-01
DAV:  19    -0.922480998779E+03    0.59727E-03   -0.29151E-03 12060   0.202E-01    0.104E-01
DAV:  20    -0.922480320070E+03    0.67871E-03   -0.45480E-04 11955   0.200E-01    0.615E-02
DAV:  21    -0.922479669567E+03    0.65050E-03   -0.75280E-04 11565   0.166E-01    0.467E-02
DAV:  22    -0.922479495966E+03    0.17360E-03   -0.91997E-04 10770   0.110E-01    0.354E-02
DAV:  23    -0.922479292551E+03    0.20341E-03   -0.13798E-04  8295   0.127E-01    0.242E-02
DAV:  24    -0.922479205068E+03    0.87483E-04   -0.47501E-04 10395   0.994E-02    0.168E-02
DAV:  25    -0.922479228017E+03   -0.22950E-04   -0.39355E-04  9030   0.533E-02    0.145E-02
DAV:  26    -0.922479222361E+03    0.56562E-05   -0.11419E-05  4995   0.360E-02
   1 F= -.92247922E+03 E0= -.92245402E+03  d E =-.504098E-01  mag=    -5.0628
```

Its density was then held while many empty bands were found on other meshes. ε₂ is the sum of the squared dipoles of all the vertical transitions at each energy, broadened by Gaussians of 0.2 eV, and ε₁ follows from it by the Kramers–Kronig relation. This treats electrons and holes as independent, so it has no excitons, no local fields and no transitions that need a phonon. These are the optical run's main settings.

```
ENCUT = 600
NBANDS = 702
ISMEAR = 0
SIGMA = 0.2
ISPIN = 2
LDAU = True
LDAUL = -1 2 -1 -1
LDAUU = 0.0 1.5 0.0 0.0
METAGGA = R2SCAN
LUSE_VDW = True
BPARAM = 11.95
CPARAM = 0.0093
ICHARG = 11
LOPTICS = True
OMEGAMAX = 120
NEDOS = 12001
CSHIFT = 0.01
```

### Convergence

Bands cross the Fermi level, so there is no gap, and the free electrons screen light with a plasma energy ωp, which their velocities at the Fermi level set. A run is complete up to its top band's lowest level, measured from the Fermi level, and VASP rounds the number of bands up to suit its processors.

On the 2×2×2 mesh VASP gives this tensor of ωp², in eV²:

```
 plasma frequency squared (from intraband transitions)
       0.000       0.000      -0.000
       0.000       0.000       0.000
      -0.000       0.000       0.000
```

On the 3×2×2 mesh VASP gives this tensor of ωp², in eV²:

```
 plasma frequency squared (from intraband transitions)
       0.124       0.013      -0.000
       0.013       0.018       0.000
      -0.000       0.000       0.000
```

On the 4×2×2 mesh VASP gives this tensor of ωp², in eV²:

```
 plasma frequency squared (from intraband transitions)
       0.877       0.012      -0.002
       0.012       0.026       0.000
      -0.002       0.000       0.000
```

| Mesh | Distinct points | Bands | Complete to (eV) | ωp² along x (eV²) | Along y | Along z |
| --- | --- | --- | --- | --- | --- | --- |
| 2×2×2 | 8 | 720 | 22.43 | 0.00 | 0.00 | 0.00 |
| 3×2×2 | 8 | 720 | 22.53 | 0.12 | 0.02 | 0.00 |
| 4×2×2 | 12 | 720 | 22.49 | 0.88 | 0.03 | 0.00 |

A metal's sums are rough, so the meshes are averaged. Symmetry cancels the velocity at every point of the 2×2×2 mesh, so its ωp² is left out of the mean, and it takes the others'. The free electrons add −ωp² / (ω (ω + iγ)) to the tensor, with an assumed damping γ of 0.1 eV. VASP's mean ωp² is 0.174 eV², whose root is 0.42 eV. That is rough, and its filling is smeared by 0.2 eV. The calculation of the carriers, which interpolates the bands to a far denser mesh, gave principal plasma energies of under 0.01, 0.334 and 1.026 eV. Those are used from here on, along their own axes: under 0.01 eV along (0.00, 0.00, 1.00), 0.334 eV along (0.00, 1.00, 0.00) and 1.026 eV along (1.00, 0.00, 0.00).

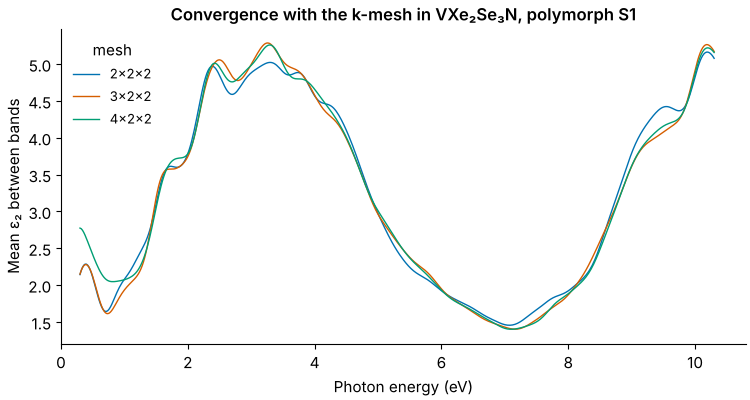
The mean ε₂ of transitions between bands on each k-mesh, as calculated, with no shift and no further smoothing.

### The spectrum

 These are rows of VASP's imaginary part, every 0.1 eV and then every 0.5, on the 4×2×2 mesh, which has only the transitions between bands.

```
  frequency dependent IMAGINARY DIELECTRIC FUNCTION (independent particle, no local field effects) density-density
     E(ev)      X         Y         Z
    0.100000    2.174177    2.079314    0.429466
    0.200000    3.602648    3.168103    0.794162
    0.300000    3.999394    3.365485    0.962074
    0.400000    3.795662    3.231097    0.887078
    0.500000    3.663357    2.886682    0.696063
    0.600000    3.772140    2.316353    0.558390
    0.700000    3.852456    1.854849    0.552484
    0.800000    3.678062    1.824200    0.641666
    0.900000    3.309455    2.116014    0.738580
    1.000000    3.029784    2.413043    0.778173
    1.100000    2.941928    2.636909    0.750338
    1.200000    2.846778    3.012104    0.703672
    1.300000    2.635891    3.719134    0.705974
    1.400000    2.434248    4.719136    0.797579
    1.500000    2.372138    5.809987    0.965075
    1.600000    2.452573    6.648749    1.138697
    1.700000    2.582850    7.041713    1.263408
    1.800000    2.655283    7.138478    1.342043
    1.900000    2.654249    7.136774    1.393698
    2.000000    2.703164    7.170030    1.471272
    2.100000    2.936447    7.415919    1.662200
    2.200000    3.307468    7.959466    1.963951
    2.300000    3.633200    8.578309    2.230336
    2.400000    3.806826    8.872232    2.340720
    2.500000    3.859667    8.645783    2.370365
    2.600000    3.894435    8.060031    2.505592
    2.700000    4.010740    7.423928    2.841377
    2.800000    4.218895    6.912460    3.298404
    2.900000    4.457898    6.523760    3.714644
    3.000000    4.707837    6.227209    4.014834
    3.100000    4.970502    6.051712    4.244587
    3.200000    5.179624    6.002827    4.441678
    3.300000    5.237419    5.970379    4.573275
    3.400000    5.114280    5.826638    4.599861
    3.500000    4.892848    5.558715    4.564446
    3.600000    4.696512    5.280832    4.585909
    3.700000    4.573221    5.136612    4.694886
    3.800000    4.497416    5.142112    4.750951
    3.900000    4.444141    5.180314    4.639050
    4.000000    4.397265    5.157194    4.424173
    4.100000    4.314489    5.078690    4.239358
    4.200000    4.155721    4.983667    4.148761
    4.300000    3.935752    4.854890    4.135603
    4.400000    3.702804    4.652604    4.155847
    4.500000    3.476924    4.385136    4.159701
    4.600000    3.260687    4.094454    4.078202
    4.700000    3.070304    3.822717    3.866933
    4.800000    2.910614    3.592424    3.578074
    4.900000    2.771807    3.413649    3.309154
    5.000000    2.650072    3.292795    3.084892
    5.100000    2.556524    3.195388    2.870349
    5.200000    2.497599    3.056257    2.662454
    5.300000    2.452633    2.864546    2.488882
    5.400000    2.395259    2.674653    2.357758
    5.500000    2.312577    2.537748    2.256738
    5.600000    2.208412    2.464914    2.169098
    5.700000    2.096908    2.422991    2.083338
    5.800000    1.985213    2.362039    2.000909
    5.900000    1.876596    2.270006    1.923265
    6.000000    1.775990    2.178876    1.840291
    6.100000    1.684648    2.121713    1.747460
    6.200000    1.596158    2.106229    1.662553
    6.300000    1.501092    2.114864    1.605240
    6.400000    1.402234    2.117897    1.569889
    6.500000    1.312578    2.091044    1.541718
    6.600000    1.240555    2.025032    1.522837
    6.700000    1.189913    1.931202    1.518033
    6.800000    1.156400    1.832311    1.509244
    6.900000    1.123212    1.753672    1.476792
    7.000000    1.080587    1.723650    1.436889
    7.100000    1.042698    1.745726    1.415533
    7.200000    1.035451    1.783104    1.414559
    7.300000    1.066927    1.799166    1.432478
    7.400000    1.116518    1.792220    1.476188
    7.500000    1.170563    1.784609    1.551672
    7.600000    1.239137    1.806004    1.665366
    7.700000    1.320626    1.865058    1.809977
    7.800000    1.400488    1.924063    1.943840
    7.900000    1.490107    1.953032    2.024655
    8.000000    1.615331    1.974474    2.061319
    8.100000    1.764550    2.011899    2.090607
    8.200000    1.900634    2.066085    2.138508
    8.300000    2.020175    2.156614    2.230203
    8.400000    2.154523    2.316760    2.383223
    8.500000    2.318066    2.546951    2.589045
    8.600000    2.500131    2.809003    2.817374
    8.700000    2.708337    3.054590    3.044131
    8.800000    2.960567    3.263051    3.280021
    8.900000    3.229944    3.442081    3.543172
    9.000000    3.466108    3.587478    3.807931
    9.100000    3.664470    3.686747    4.019144
    9.200000    3.857338    3.742344    4.148368
    9.300000    4.053468    3.770709    4.215289
    9.400000    4.216979    3.800558    4.265245
    9.500000    4.296601    3.857247    4.322880
    9.600000    4.274414    3.948737    4.374853
    9.700000    4.208557    4.089819    4.406604
    9.800000    4.216308    4.329794    4.440471
    9.900000    4.384439    4.727607    4.535474
   10.000000    4.684264    5.225984    4.706787
   10.100000    4.979684    5.582840    4.851637
   10.200000    5.166024    5.628864    4.870087
   10.300000    5.237966    5.452864    4.782935
   10.500000    5.003746    4.787652    4.456088
   11.000000    4.216577    3.688575    4.067804
   11.500000    3.650057    2.995382    3.563214
   12.000000    3.113601    2.629394    3.103581
   12.500000    2.953147    2.603058    3.036156
   13.000000    2.109205    1.737804    2.249806
   13.500000    1.764802    1.469807    1.853369
   14.000000    1.569583    1.236421    1.542279
   14.500000    1.368237    1.109459    1.366259
   15.000000    1.206462    0.962351    1.153932
   15.500000    1.079440    0.857496    1.026665
   16.000000    0.916349    0.739955    0.903869
   16.500000    0.799007    0.688355    0.767306
   17.000000    0.680845    0.608648    0.652228
   17.500000    0.569415    0.535451    0.573261
   18.000000    0.489320    0.473446    0.522096
   18.500000    0.436491    0.437052    0.479983
   19.000000    0.398666    0.399892    0.431475
   19.500000    0.374062    0.364507    0.396314
   20.000000    0.345975    0.344254    0.371068
   20.500000    0.319458    0.314724    0.329939
   21.000000    0.291424    0.278789    0.296328
   21.500000    0.267296    0.251666    0.280180
   22.000000    0.238450    0.230874    0.249110
```

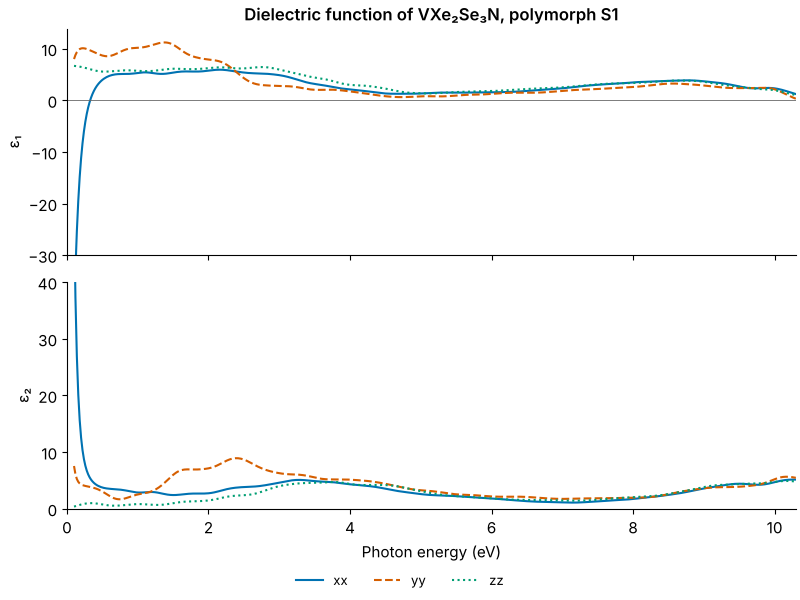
The real (top) and imaginary (bottom) diagonal parts of the dielectric tensor from independent transitions in r²SCAN+rVV10+U, with the free electrons' term. It is drawn from 0.1 eV, with the scales cut.

The table gives the tensor that results, in the axes above, each value as a mean over 0.02 eV. The complex index is n + ik = √ε, the absorption coefficient is α = 4πk/λ, and the reflectance face on is |(√ε − 1)/(√ε + 1)|². In the table n, k and α are those of the mean of the tensor's diagonal, and R is the mean over its three principal polarisations.

| Energy (eV) | ε₁ xx | ε₁ yy | ε₁ zz | ε₂ xx | ε₂ yy | ε₂ zz | n | k | α (1/µm) | R (%) |
| --- | --- | --- | --- | --- | --- | --- | --- | --- | --- | --- |
| 0.2 | -11.21 | 10.03 | 6.47 | 12.53 | 4.28 | 0.74 | 1.984 | 1.474 | 2.99 | 39.0 |
| 0.3 | -1.39 | 9.83 | 6.12 | 6.06 | 3.92 | 0.97 | 2.337 | 0.781 | 2.37 | 29.0 |
| 0.4 | 2.30 | 9.21 | 5.75 | 4.36 | 3.60 | 0.95 | 2.473 | 0.601 | 2.44 | 22.3 |
| 0.5 | 3.94 | 8.66 | 5.56 | 3.75 | 3.04 | 0.76 | 2.511 | 0.500 | 2.54 | 20.7 |
| 0.6 | 4.73 | 8.56 | 5.58 | 3.52 | 2.26 | 0.58 | 2.542 | 0.417 | 2.54 | 20.5 |
| 0.7 | 5.04 | 9.02 | 5.70 | 3.43 | 1.72 | 0.54 | 2.593 | 0.366 | 2.59 | 20.9 |
| 0.8 | 5.09 | 9.67 | 5.79 | 3.29 | 1.75 | 0.63 | 2.642 | 0.357 | 2.90 | 21.3 |
| 0.9 | 5.13 | 10.05 | 5.79 | 3.04 | 2.15 | 0.75 | 2.669 | 0.371 | 3.39 | 21.4 |
| 1.0 | 5.29 | 10.16 | 5.70 | 2.86 | 2.52 | 0.82 | 2.683 | 0.385 | 3.90 | 21.5 |
| 1.1 | 5.41 | 10.31 | 5.64 | 2.90 | 2.75 | 0.78 | 2.698 | 0.397 | 4.43 | 21.7 |
| 1.2 | 5.30 | 10.67 | 5.68 | 2.96 | 3.09 | 0.70 | 2.717 | 0.414 | 5.03 | 21.9 |
| 1.3 | 5.12 | 11.06 | 5.83 | 2.80 | 3.77 | 0.67 | 2.744 | 0.440 | 5.80 | 22.2 |
| 1.4 | 5.15 | 11.19 | 6.01 | 2.54 | 4.82 | 0.78 | 2.773 | 0.489 | 6.94 | 22.6 |
| 1.5 | 5.36 | 10.76 | 6.11 | 2.41 | 5.97 | 0.99 | 2.779 | 0.562 | 8.54 | 23.0 |
| 1.6 | 5.54 | 9.86 | 6.08 | 2.49 | 6.74 | 1.18 | 2.749 | 0.631 | 10.23 | 23.3 |
| 1.7 | 5.58 | 8.96 | 6.03 | 2.62 | 6.95 | 1.27 | 2.703 | 0.668 | 11.51 | 23.2 |
| 1.8 | 5.56 | 8.41 | 6.03 | 2.68 | 6.92 | 1.31 | 2.670 | 0.681 | 12.43 | 23.1 |
| 1.9 | 5.59 | 8.09 | 6.10 | 2.68 | 6.97 | 1.36 | 2.659 | 0.690 | 13.28 | 23.1 |
| 2.0 | 5.74 | 7.89 | 6.22 | 2.73 | 7.13 | 1.47 | 2.667 | 0.707 | 14.34 | 23.4 |
| 2.1 | 5.89 | 7.71 | 6.34 | 2.94 | 7.51 | 1.67 | 2.686 | 0.752 | 16.01 | 24.0 |
| 2.2 | 5.91 | 7.31 | 6.37 | 3.27 | 8.13 | 1.95 | 2.686 | 0.828 | 18.47 | 24.7 |
| 2.3 | 5.76 | 6.49 | 6.28 | 3.56 | 8.71 | 2.19 | 2.647 | 0.911 | 21.23 | 25.1 |
| 2.4 | 5.55 | 5.38 | 6.17 | 3.73 | 8.92 | 2.31 | 2.577 | 0.968 | 23.55 | 25.3 |
| 2.5 | 5.37 | 4.29 | 6.17 | 3.83 | 8.68 | 2.37 | 2.502 | 0.991 | 25.10 | 25.2 |
| 2.6 | 5.25 | 3.48 | 6.28 | 3.88 | 8.09 | 2.51 | 2.445 | 0.986 | 26.00 | 25.0 |
| 2.7 | 5.20 | 3.06 | 6.40 | 3.97 | 7.42 | 2.80 | 2.418 | 0.978 | 26.76 | 24.9 |
| 2.8 | 5.15 | 2.90 | 6.41 | 4.14 | 6.89 | 3.21 | 2.407 | 0.987 | 28.01 | 24.8 |
| 2.9 | 5.04 | 2.82 | 6.24 | 4.36 | 6.53 | 3.65 | 2.393 | 1.013 | 29.77 | 24.8 |
| 3.0 | 4.87 | 2.77 | 5.95 | 4.61 | 6.27 | 3.99 | 2.371 | 1.045 | 31.78 | 24.8 |
| 3.1 | 4.60 | 2.74 | 5.62 | 4.86 | 6.11 | 4.22 | 2.342 | 1.080 | 33.95 | 24.8 |
| 3.2 | 4.22 | 2.64 | 5.30 | 5.04 | 6.05 | 4.38 | 2.304 | 1.119 | 36.31 | 24.9 |
| 3.3 | 3.80 | 2.42 | 4.98 | 5.09 | 5.98 | 4.49 | 2.250 | 1.153 | 38.56 | 24.9 |
| 3.4 | 3.43 | 2.17 | 4.66 | 5.00 | 5.79 | 4.55 | 2.188 | 1.168 | 40.27 | 24.6 |
| 3.5 | 3.16 | 2.03 | 4.40 | 4.88 | 5.51 | 4.56 | 2.135 | 1.166 | 41.38 | 24.2 |
| 3.6 | 2.96 | 2.03 | 4.18 | 4.80 | 5.28 | 4.60 | 2.101 | 1.164 | 42.49 | 23.8 |
| 3.7 | 2.72 | 2.06 | 3.92 | 4.74 | 5.18 | 4.69 | 2.070 | 1.177 | 44.13 | 23.7 |
| 3.8 | 2.46 | 2.02 | 3.55 | 4.63 | 5.18 | 4.71 | 2.026 | 1.195 | 46.01 | 23.7 |
| 3.9 | 2.25 | 1.89 | 3.20 | 4.46 | 5.17 | 4.58 | 1.972 | 1.202 | 47.50 | 23.4 |
| 4.0 | 2.10 | 1.72 | 2.98 | 4.31 | 5.13 | 4.37 | 1.924 | 1.197 | 48.51 | 23.1 |
| 4.1 | 1.96 | 1.54 | 2.90 | 4.20 | 5.05 | 4.22 | 1.885 | 1.191 | 49.47 | 22.8 |
| 4.2 | 1.81 | 1.35 | 2.83 | 4.08 | 4.95 | 4.18 | 1.848 | 1.192 | 50.73 | 22.7 |
| 4.3 | 1.63 | 1.15 | 2.69 | 3.95 | 4.82 | 4.20 | 1.805 | 1.197 | 52.19 | 22.7 |
| 4.4 | 1.45 | 0.95 | 2.50 | 3.77 | 4.63 | 4.20 | 1.752 | 1.198 | 53.45 | 22.5 |
| 4.5 | 1.32 | 0.79 | 2.26 | 3.53 | 4.40 | 4.17 | 1.695 | 1.190 | 54.29 | 22.2 |
| 4.6 | 1.26 | 0.67 | 1.98 | 3.28 | 4.14 | 4.08 | 1.636 | 1.172 | 54.64 | 21.6 |
| 4.7 | 1.26 | 0.62 | 1.70 | 3.08 | 3.86 | 3.89 | 1.581 | 1.142 | 54.42 | 20.8 |
| 4.8 | 1.27 | 0.63 | 1.51 | 2.91 | 3.60 | 3.62 | 1.532 | 1.102 | 53.61 | 19.8 |
| 4.9 | 1.28 | 0.69 | 1.41 | 2.74 | 3.39 | 3.35 | 1.497 | 1.056 | 52.44 | 18.6 |
| 5.0 | 1.32 | 0.76 | 1.36 | 2.58 | 3.26 | 3.10 | 1.473 | 1.012 | 51.29 | 17.5 |
| 5.1 | 1.38 | 0.79 | 1.33 | 2.46 | 3.17 | 2.87 | 1.454 | 0.973 | 50.29 | 16.6 |
| 5.2 | 1.45 | 0.76 | 1.36 | 2.38 | 3.04 | 2.63 | 1.437 | 0.935 | 49.26 | 15.8 |
| 5.3 | 1.49 | 0.76 | 1.44 | 2.34 | 2.87 | 2.45 | 1.425 | 0.896 | 48.11 | 14.9 |
| 5.4 | 1.49 | 0.81 | 1.52 | 2.29 | 2.69 | 2.32 | 1.418 | 0.858 | 46.94 | 14.1 |
| 5.5 | 1.48 | 0.91 | 1.59 | 2.22 | 2.55 | 2.22 | 1.416 | 0.823 | 45.86 | 13.3 |
| 5.6 | 1.48 | 1.02 | 1.65 | 2.13 | 2.47 | 2.14 | 1.418 | 0.793 | 45.00 | 12.6 |
| 5.7 | 1.50 | 1.08 | 1.69 | 2.05 | 2.42 | 2.07 | 1.419 | 0.769 | 44.44 | 12.1 |
| 5.8 | 1.51 | 1.11 | 1.72 | 1.98 | 2.36 | 2.00 | 1.415 | 0.746 | 43.85 | 11.6 |
| 5.9 | 1.52 | 1.15 | 1.75 | 1.90 | 2.26 | 1.92 | 1.410 | 0.718 | 42.92 | 11.0 |
| 6.0 | 1.54 | 1.24 | 1.79 | 1.81 | 2.17 | 1.83 | 1.411 | 0.686 | 41.70 | 10.3 |
| 6.1 | 1.56 | 1.34 | 1.85 | 1.72 | 2.12 | 1.74 | 1.419 | 0.655 | 40.51 | 9.8 |
| 6.2 | 1.59 | 1.42 | 1.93 | 1.62 | 2.12 | 1.66 | 1.430 | 0.630 | 39.57 | 9.4 |
| 6.3 | 1.64 | 1.46 | 2.02 | 1.52 | 2.13 | 1.61 | 1.441 | 0.608 | 38.82 | 9.1 |
| 6.4 | 1.71 | 1.47 | 2.10 | 1.42 | 2.12 | 1.58 | 1.451 | 0.588 | 38.11 | 8.9 |
| 6.5 | 1.80 | 1.46 | 2.18 | 1.33 | 2.08 | 1.55 | 1.461 | 0.566 | 37.30 | 8.7 |
| 6.6 | 1.91 | 1.46 | 2.26 | 1.26 | 2.00 | 1.54 | 1.473 | 0.543 | 36.33 | 8.4 |
| 6.7 | 2.02 | 1.51 | 2.32 | 1.22 | 1.90 | 1.54 | 1.490 | 0.520 | 35.33 | 8.2 |
| 6.8 | 2.12 | 1.60 | 2.37 | 1.19 | 1.82 | 1.52 | 1.509 | 0.500 | 34.43 | 8.1 |
| 6.9 | 2.22 | 1.71 | 2.42 | 1.16 | 1.76 | 1.48 | 1.531 | 0.479 | 33.53 | 8.0 |
| 7.0 | 2.32 | 1.82 | 2.51 | 1.12 | 1.74 | 1.45 | 1.559 | 0.461 | 32.68 | 8.0 |
| 7.1 | 2.46 | 1.93 | 2.61 | 1.09 | 1.75 | 1.42 | 1.591 | 0.447 | 32.15 | 8.2 |
| 7.2 | 2.62 | 2.01 | 2.73 | 1.09 | 1.79 | 1.42 | 1.627 | 0.440 | 32.14 | 8.5 |
| 7.3 | 2.77 | 2.07 | 2.85 | 1.14 | 1.81 | 1.44 | 1.661 | 0.441 | 32.66 | 9.0 |
| 7.4 | 2.89 | 2.12 | 2.98 | 1.22 | 1.83 | 1.50 | 1.693 | 0.447 | 33.54 | 9.4 |
| 7.5 | 3.00 | 2.18 | 3.09 | 1.29 | 1.83 | 1.58 | 1.722 | 0.455 | 34.60 | 9.8 |
| 7.6 | 3.10 | 2.26 | 3.17 | 1.38 | 1.84 | 1.68 | 1.750 | 0.466 | 35.93 | 10.2 |
| 7.7 | 3.18 | 2.34 | 3.23 | 1.47 | 1.87 | 1.79 | 1.775 | 0.481 | 37.58 | 10.7 |
| 7.8 | 3.25 | 2.40 | 3.27 | 1.54 | 1.90 | 1.88 | 1.794 | 0.495 | 39.11 | 11.0 |
| 7.9 | 3.35 | 2.47 | 3.30 | 1.61 | 1.92 | 1.95 | 1.815 | 0.504 | 40.34 | 11.3 |
| 8.0 | 3.46 | 2.56 | 3.35 | 1.72 | 1.94 | 2.01 | 1.841 | 0.514 | 41.67 | 11.7 |
| 8.1 | 3.55 | 2.67 | 3.41 | 1.87 | 1.97 | 2.08 | 1.868 | 0.528 | 43.37 | 12.2 |
| 8.2 | 3.59 | 2.82 | 3.49 | 2.01 | 2.02 | 2.16 | 1.897 | 0.544 | 45.25 | 12.7 |
| 8.3 | 3.64 | 2.99 | 3.58 | 2.14 | 2.13 | 2.26 | 1.930 | 0.564 | 47.48 | 13.3 |
| 8.4 | 3.71 | 3.14 | 3.69 | 2.27 | 2.32 | 2.41 | 1.966 | 0.594 | 50.57 | 14.1 |
| 8.5 | 3.76 | 3.23 | 3.77 | 2.44 | 2.57 | 2.60 | 1.998 | 0.635 | 54.70 | 14.9 |
| 8.6 | 3.81 | 3.23 | 3.81 | 2.62 | 2.83 | 2.82 | 2.021 | 0.683 | 59.51 | 15.8 |
| 8.7 | 3.85 | 3.17 | 3.82 | 2.82 | 3.07 | 3.06 | 2.037 | 0.732 | 64.57 | 16.6 |
| 8.8 | 3.86 | 3.09 | 3.79 | 3.07 | 3.27 | 3.30 | 2.048 | 0.784 | 69.95 | 17.4 |
| 8.9 | 3.80 | 2.99 | 3.72 | 3.34 | 3.45 | 3.57 | 2.052 | 0.841 | 75.87 | 18.2 |
| 9.0 | 3.68 | 2.86 | 3.58 | 3.58 | 3.61 | 3.83 | 2.045 | 0.899 | 82.00 | 18.9 |
| 9.1 | 3.54 | 2.69 | 3.37 | 3.78 | 3.73 | 4.04 | 2.026 | 0.951 | 87.71 | 19.5 |
| 9.2 | 3.40 | 2.54 | 3.13 | 3.98 | 3.79 | 4.18 | 2.003 | 0.994 | 92.70 | 20.0 |
| 9.3 | 3.22 | 2.43 | 2.92 | 4.18 | 3.81 | 4.24 | 1.979 | 1.030 | 97.09 | 20.4 |
| 9.4 | 2.97 | 2.37 | 2.76 | 4.34 | 3.83 | 4.30 | 1.957 | 1.062 | 101.19 | 20.7 |
| 9.5 | 2.68 | 2.36 | 2.61 | 4.41 | 3.88 | 4.36 | 1.933 | 1.091 | 105.06 | 21.0 |
| 9.6 | 2.43 | 2.36 | 2.44 | 4.36 | 3.97 | 4.42 | 1.910 | 1.113 | 108.28 | 21.3 |
| 9.7 | 2.32 | 2.38 | 2.28 | 4.26 | 4.11 | 4.44 | 1.896 | 1.126 | 110.72 | 21.4 |
| 9.8 | 2.35 | 2.42 | 2.18 | 4.24 | 4.33 | 4.47 | 1.902 | 1.143 | 113.48 | 21.8 |
| 9.9 | 2.40 | 2.39 | 2.09 | 4.39 | 4.71 | 4.56 | 1.923 | 1.184 | 118.85 | 22.7 |
| 10.0 | 2.31 | 2.13 | 1.94 | 4.68 | 5.21 | 4.73 | 1.930 | 1.263 | 128.02 | 24.2 |
| 10.1 | 2.03 | 1.56 | 1.66 | 4.97 | 5.58 | 4.87 | 1.895 | 1.356 | 138.82 | 25.8 |
| 10.2 | 1.64 | 0.89 | 1.31 | 5.12 | 5.64 | 4.89 | 1.823 | 1.430 | 147.87 | 27.2 |
| 10.5 | 0.47 | -0.45 | 0.54 | 4.78 | 4.75 | 4.46 | 1.558 | 1.497 | 159.29 | 29.2 |
| 11.0 | 0.04 | -0.66 | 0.25 | 3.96 | 3.69 | 3.98 | 1.371 | 1.414 | 157.61 | 28.3 |
| 11.5 | -0.20 | -0.75 | -0.18 | 3.45 | 3.01 | 3.55 | 1.221 | 1.367 | 159.29 | 28.5 |
| 12.0 | -0.43 | -0.73 | -0.38 | 3.09 | 2.63 | 3.14 | 1.115 | 1.326 | 161.28 | 28.6 |
| 12.5 | -0.78 | -1.03 | -0.82 | 2.95 | 2.56 | 3.05 | 1.027 | 1.389 | 176.01 | 32.1 |
| 13.0 | -0.91 | -0.93 | -1.03 | 2.16 | 1.74 | 2.25 | 0.808 | 1.270 | 167.27 | 33.9 |
| 13.5 | -0.71 | -0.85 | -0.88 | 1.84 | 1.49 | 1.85 | 0.740 | 1.167 | 159.66 | 32.8 |
| 14.0 | -0.66 | -0.66 | -0.75 | 1.61 | 1.24 | 1.54 | 0.682 | 1.074 | 152.35 | 31.6 |
| 14.5 | -0.62 | -0.55 | -0.65 | 1.39 | 1.10 | 1.35 | 0.637 | 1.006 | 147.90 | 31.1 |
| 15.0 | -0.52 | -0.46 | -0.52 | 1.22 | 0.96 | 1.16 | 0.600 | 0.929 | 141.18 | 30.0 |
| 15.5 | -0.48 | -0.37 | -0.47 | 1.09 | 0.87 | 1.04 | 0.572 | 0.874 | 137.37 | 29.3 |
| 16.0 | -0.43 | -0.30 | -0.41 | 0.92 | 0.74 | 0.90 | 0.527 | 0.811 | 131.59 | 29.5 |
| 16.5 | -0.34 | -0.21 | -0.34 | 0.79 | 0.68 | 0.76 | 0.503 | 0.740 | 123.76 | 28.3 |
| 17.0 | -0.29 | -0.16 | -0.24 | 0.70 | 0.60 | 0.65 | 0.479 | 0.679 | 116.95 | 27.6 |
| 17.5 | -0.20 | -0.09 | -0.15 | 0.58 | 0.53 | 0.57 | 0.464 | 0.606 | 107.40 | 26.0 |
| 18.0 | -0.13 | -0.02 | -0.08 | 0.51 | 0.47 | 0.52 | 0.465 | 0.539 | 98.38 | 23.7 |
| 18.5 | -0.05 | 0.04 | -0.02 | 0.45 | 0.44 | 0.48 | 0.471 | 0.482 | 90.47 | 21.4 |
| 19.0 | 0.01 | 0.08 | 0.03 | 0.40 | 0.40 | 0.43 | 0.475 | 0.432 | 83.13 | 19.6 |
| 19.5 | 0.08 | 0.13 | 0.09 | 0.36 | 0.37 | 0.39 | 0.491 | 0.380 | 75.20 | 17.0 |
| 20.0 | 0.12 | 0.17 | 0.13 | 0.33 | 0.34 | 0.37 | 0.506 | 0.343 | 69.57 | 15.2 |
| 20.5 | 0.17 | 0.19 | 0.16 | 0.30 | 0.32 | 0.33 | 0.519 | 0.306 | 63.56 | 13.5 |
| 21.0 | 0.21 | 0.22 | 0.20 | 0.28 | 0.28 | 0.30 | 0.532 | 0.268 | 57.01 | 12.0 |
| 21.5 | 0.24 | 0.26 | 0.23 | 0.26 | 0.25 | 0.28 | 0.550 | 0.239 | 52.16 | 10.6 |
| 22.0 | 0.28 | 0.29 | 0.26 | 0.23 | 0.23 | 0.25 | 0.567 | 0.210 | 46.80 | 9.3 |

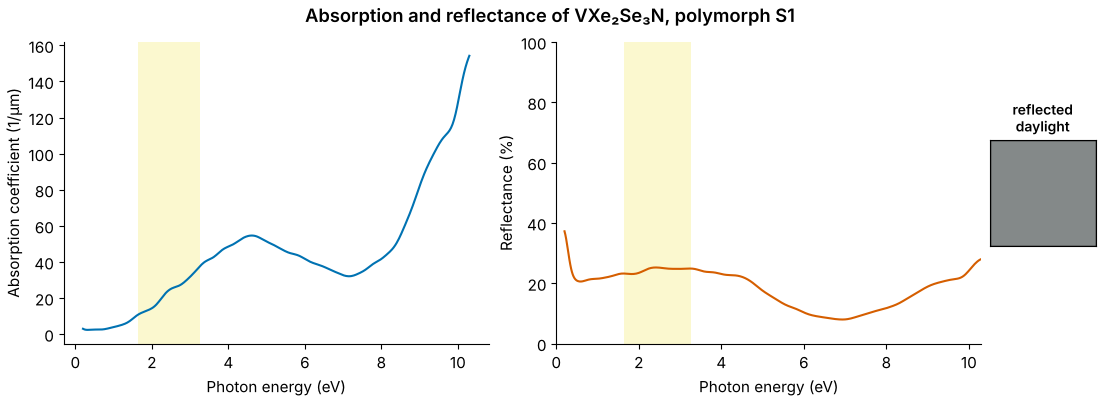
The absorption coefficient of the mean permittivity (left), and the reflectance face on as a mean over polarisations, smoothed by 0.05 eV (middle). Yellow marks the visible range. The square is the colour of reflected daylight.

Reflected daylight has the CIELAB coordinates L* 57, a* -2, b* 0, which is grey.

These are the most prominent peaks of the mean ε₂ between bands below 10 eV, after smoothing by 0.1 eV.

| Energy (eV) | ε₂ |
| --- | --- |
| 3.28 | 5.14 |

### Energy loss and films

A fast electron loses energy in proportion to −Im(1/ε), which peaks at a plasmon, where ε₁ passes through zero. A peak at which ε₁ stays far from zero comes from transitions between bands, and the main plasmon can lie above the range shown. Local fields, which are left out, move such peaks.

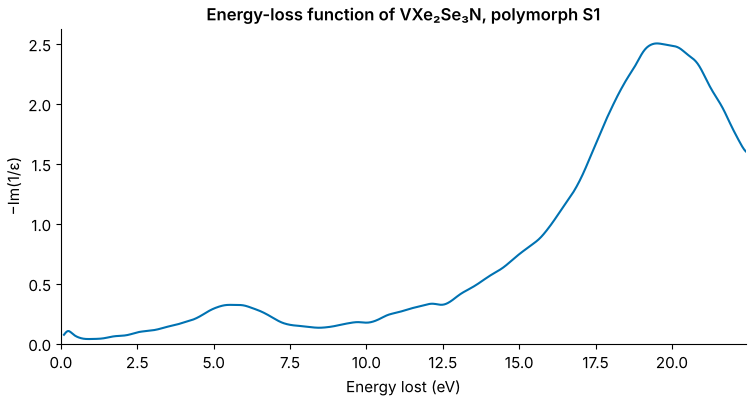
The loss function of the mean permittivity, as fast electrons would see it at small angles, smoothed by 0.1 eV.

| Peak (eV) | −Im(1/ε) | ε₁ there | ε₂ there |
| --- | --- | --- | --- |
| 19.52 | 2.50 | 0.10 | 0.37 |

A free-standing film of thickness d passes the share |(1 − r²) e^(iδ) / (1 − r² e^(2iδ))|² of the light, with r = (√ε − 1)/(√ε + 1) and δ = 2π √ε d/λ. The table gives it in %, for the mean permittivity.

| Wavelength (nm) | 5 nm | 20 nm | 50 nm |
| --- | --- | --- | --- |
| 193 | 77.1 | 42.0 | 14.9 |
| 248 | 70.7 | 31.9 | 7.8 |
| 355 | 66.8 | 28.4 | 9.5 |
| 405 | 69.4 | 31.1 | 12.9 |
| 486 | 73.7 | 35.9 | 16.7 |
| 589 | 80.0 | 43.5 | 22.7 |
| 656 | 83.3 | 49.1 | 26.0 |
| 1064 | 93.1 | 71.5 | 43.2 |
| 1550 | 96.0 | 82.5 | 58.6 |
| 2500 | 96.8 | 87.2 | 69.8 |

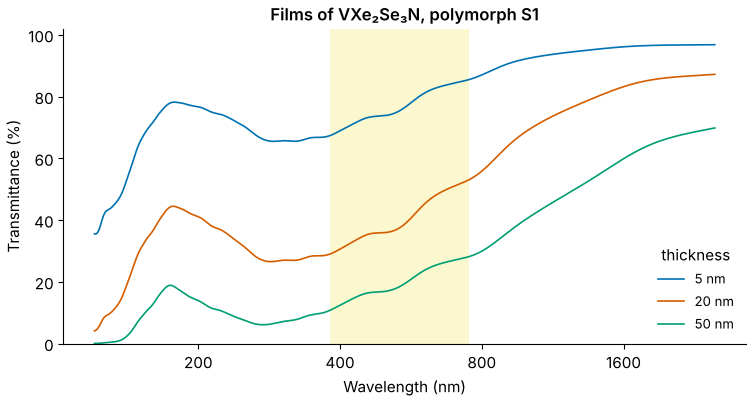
The transmittance of free-standing films of fine grains. Yellow marks the visible range.

### Error bars

Each value was found again on each mesh alone. Its error bar is their standard deviation. The meshes are close to each other, and all have the same count along a₂ and a₃, so that covers only part of the sampling's error, and not the smearing, the functional or the assumed damping. Every mesh has the carriers' plasma energies, whose own error is left out.

|  | Value | 2×2×2 | 3×2×2 | 4×2×2 | ± |
| --- | --- | --- | --- | --- | --- |
| Plasma edge along x, where ε₁ first rises through zero (eV) | 0.33 | 0.33 | 0.33 | 0.33 | 0.00 |
| Reflectance at 193 nm (%) | 8.8 | 9.1 | 8.6 | 8.7 | 0.2 |
| Reflectance at 450 nm (%) | 24.8 | 24.5 | 24.9 | 25.0 | 0.2 |
| Reflectance at 589 nm (%) | 24.1 | 24.0 | 24.1 | 24.0 | 0.1 |
| Reflectance at 1550 nm (%) | 21.3 | 21.4 | 21.0 | 21.6 | 0.3 |

### Limits

n, k, α, the loss function and the films use the plain mean of ε, which is rough wherever ε₁ has unlike signs along the axes.
